# Isotope shifts of the vibrations: Ce3Tl2Zn2O9, polymorph S1

The nominal charges in Ce3Tl2Zn2O9 are Ce +4, Tl +1, Zn +2 and O -2.

The modes are from r²SCAN+rVV10, in our DFT code.

Changing an isotope changes the masses and leaves the force constants alone, so the shifts show which atoms each line belongs to. The dynamical matrix was built again from the force constants that were calculated for the vibrations at Γ, with each of the elements below in turn given another mass, and modes were paired by the overlap of their eigenvectors. A star marks a pair whose squared overlap is under 0.7, where the new mass mixes neighbouring modes and the shift means little. The masses are physical constants.

| Element | Usual mass (amu) | Substituted mass (amu) |
| --- | --- | --- |
| O | 15.999 | 17.999 |
| Zn | 65.380 | 67.925 |

| cm⁻¹ | Symmetry | O's share (%), and shift with ¹⁸O (cm⁻¹) | Zn's share (%), and shift with ⁶⁸Zn (cm⁻¹) |
| --- | --- | --- | --- |
| 26.0 | A | 9, -0.15 | 5, -0.03 |
| 29.6 | A | 4, -0.07 | 4, -0.02 |
| 31.8 | A | 6, -0.13 | 2, -0.01 |
| 34.5 | A | 5, -0.11 | 2, -0.02 |
| 35.9 | A | 4, -0.10 | 5, -0.03 |
| 38.3 | A | 11, -0.28 | 6, -0.05 |
| 40.9 | A | 6, -0.17 | 6, -0.05 |
| 42.0 | A | 7, -0.18 | 6, -0.05 |
| 44.7 | A | 5, -0.15 | 4, -0.04 |
| 45.2 | A | 3, -0.08 | 5, -0.05 |
| 48.7 | A | 8, -0.25 | 4, -0.03 |
| 50.5 | A | 9, -0.29 | 6, -0.06 |
| 52.6 | A | 9, -0.28 | 8, -0.08 |
| 56.2 | A | 7, -0.25 | 6, -0.06 |
| 57.9 | A | 7, -0.25 | 9, -0.10 |
| 60.2 | A | 3, -0.13 | 4, -0.05 |
| 61.3 | A | 6, -0.26 | 7, -0.09 |
| 62.9 | A | 6, -0.26 | 5, -0.06 |
| 66.5 | A | 13, -0.59 | 4, -0.06 |
| 67.0 | A | 26, -1.08 | 11, -0.15 |
| 71.3 | A | 22, -0.99 | 7, -0.10 |
| 73.1 | A | 12, -0.51 | 9, -0.14 |
| 74.8 | A | 14, -0.56 | 13, -0.19 |
| 76.6 | A | 21, -0.94 | 13, -0.19 |
| 78.0 | A | 4, -0.19 | 5, -0.07 |
| 79.6 | A | 14, -0.61 | 10, -0.15 |
| 84.2 | A | 15, -0.78 | 23, -0.38 |
| 84.9 | A | 11, -0.51 | 33, -0.55 |
| 88.4 | A | 17, -0.86 | 27, -0.43 |
| 92.3 | A | 14, -0.79 | 28, -0.52 |
| 94.0 | A | 11, -0.66 | 35, -0.63 |
| 97.8 | A | 9, -0.61 | 9, -0.18 |
| 99.6 | A | 9, -0.54 | 49, -0.97 |
| 100.5 | A | 5, -0.33 | 20, -0.46 |
| 101.1 | A | 8, -0.55 | 12, -0.24 |
| 102.7 | A | 11, -0.80 | 27, -0.47 |
| 103.3 | A | 12, -0.72 | 13, -0.26 |
| 104.1 | A | 8, -0.49 | 17, -0.33 |
| 107.0 | A | 11, -0.87 | 27, -0.58 |
| 107.6 | A | 6, -0.40 | 21, -0.43 |
| 108.7 | A | 12, -0.77 | 26, -0.56 |
| 108.7 | A | 9, -0.48 | 16, -0.41 |
| 111.2 | A | 9, -0.65 | 43, -0.92 |
| 111.8 | A | 7, -0.49 | 46, -0.86 |
| 117.1 | A | 9, -0.74 | 38, -0.97* |
| 117.3 | A | 9, -0.64 | 45, -0.93* |
| 121.5 | A | 16, -1.30 | 24, -0.54 |
| 122.1 | A | 7, -0.59 | 22, -0.53 |
| 123.2 | A | 11, -0.84 | 26, -0.61 |
| 124.6 | A | 7, -0.48 | 31, -0.86 |
| 126.3 | A | 9, -0.74 | 35, -0.73 |
| 127.7 | A | 8, -0.62 | 31, -0.84 |
| 129.2 | A | 12, -1.04 | 54, -1.27 |
| 131.1 | A | 8, -0.70 | 29, -0.70 |
| 132.2 | A | 11, -0.84 | 34, -0.85 |
| 134.2 | A | 7, -0.58 | 14, -0.40 |
| 135.3 | A | 13, -1.15 | 48, -1.15 |
| 139.2 | A | 14, -1.24 | 29, -0.76 |
| 142.1 | A | 14, -1.41* | 40, -1.08 |
| 143.2 | A | 25, -2.14* | 41, -1.13 |
| 149.3 | A | 32, -2.87 | 27, -0.75 |
| 151.1 | A | 25, -2.06 | 43, -1.23 |
| 157.1 | A | 26, -2.59 | 33, -0.98 |
| 160.7 | A | 29, -2.79 | 36, -1.23 |
| 161.2 | A | 41, -4.15 | 37, -1.08 |
| 166.4 | A | 28, -2.30* | 43, -1.36 |
| 167.7 | A | 30, -2.73* | 45, -1.46 |
| 170.0 | A | 81, -9.30* | 6, -0.22 |
| 171.5 | A | 42, -4.03 | 25, -0.77 |
| 180.0 | A | 33, -3.71* | 33, -0.93* |
| 180.4 | A | 28, -1.35* | 47, -1.87* |
| 184.3 | A | 61, -9.20* | 14, -0.47 |
| 185.9 | A | 30, -3.29 | 13, -0.42 |
| 189.0 | A | 28, -3.45 | 21, -0.76 |
| 191.4 | A | 38, -4.85* | 19, -0.73 |
| 193.4 | A | 29, -2.68* | 14, -0.51 |
| 195.8 | A | 73, -8.53* | 6, -0.23 |
| 197.0 | A | 52, -7.22* | 12, -0.42 |
| 200.1 | A | 29, -4.04* | 22, -0.83 |
| 201.3 | A | 77, -8.16* | 8, -0.32 |
| 205.2 | A | 65, -7.05* | 8, -0.33 |
| 208.9 | A | 26, -3.31* | 15, -0.58 |
| 211.6 | A | 36, -6.35* | 23, -0.92 |
| 213.3 | A | 40, -4.40* | 15, -0.58 |
| 218.4 | A | 59, -7.55* | 17, -0.71 |
| 221.9 | A | 64, -7.14* | 13, -0.59 |
| 222.7 | A | 51, -8.83* | 20, -0.78 |
| 224.5 | A | 52, -5.63* | 11, -0.47 |
| 226.2 | A | 79, -10.30* | 5, -0.22 |
| 227.8 | A | 63, -8.19 | 10, -0.39 |
| 232.2 | A | 69, -10.05 | 9, -0.42 |
| 234.3 | A | 63, -8.35 | 8, -0.31 |
| 236.2 | A | 72, -9.66 | 6, -0.26 |
| 239.2 | A | 53, -4.58* | 22, -1.19 |
| 239.9 | A | 60, -8.88* | 18, -0.79 |
| 240.9 | A | 75, -11.16* | 7, -0.22 |
| 242.3 | A | 71, -9.43* | 11, -0.47 |
| 246.3 | A | 67, -9.02 | 12, -0.55 |
| 251.1 | A | 71, -11.70* | 10, -0.50 |
| 251.8 | A | 70, -9.47* | 9, -0.39 |
| 253.7 | A | 66, -8.93* | 8, -0.36 |
| 257.0 | A | 69, -9.71* | 14, -0.66 |
| 259.7 | A | 75, -11.18* | 10, -0.52 |
| 261.0 | A | 76, -10.68* | 10, -0.44 |
| 264.5 | A | 77, -11.05 | 15, -0.75 |
| 268.4 | A | 76, -12.68* | 12, -0.60 |
| 269.1 | A | 78, -11.12* | 10, -0.47 |
| 271.1 | A | 68, -10.14* | 12, -0.59 |
| 276.7 | A | 52, -7.67* | 18, -0.92 |
| 279.5 | A | 76, -12.46* | 13, -0.66 |
| 281.3 | A | 82, -12.02* | 7, -0.38 |
| 287.9 | A | 86, -13.76 | 8, -0.44 |
| 289.0 | A | 84, -13.42 | 8, -0.42 |
| 293.2 | A | 89, -14.67 | 7, -0.37 |
| 297.2 | A | 86, -14.42 | 9, -0.49 |
| 301.8 | A | 90, -15.37 | 6, -0.31 |
| 306.8 | A | 93, -16.13 | 5, -0.26 |
| 310.3 | A | 88, -15.59 | 6, -0.32 |
| 315.6 | A | 92, -16.50 | 5, -0.29 |
| 328.9 | A | 91, -17.35 | 5, -0.30 |
| 330.0 | A | 91, -16.80 | 3, -0.17 |
| 333.6 | A | 93, -17.74 | 3, -0.16 |
| 337.1 | A | 93, -17.96 | 5, -0.32 |
| 338.3 | A | 95, -18.23 | 3, -0.16 |
| 341.6 | A | 96, -18.78 | 1, -0.09 |
| 345.2 | A | 97, -19.20 | 1, -0.09 |
| 347.2 | A | 97, -19.22 | 1, -0.10 |
| 348.2 | A | 96, -19.11 | 2, -0.12 |
| 349.0 | A | 92, -18.14 | 5, -0.32 |
| 351.9 | A | 96, -19.29 | 1, -0.08 |
| 352.8 | A | 94, -18.84 | 3, -0.21 |
| 357.9 | A | 96, -19.60 | 3, -0.20 |
| 359.4 | A | 94, -19.16 | 5, -0.32 |
| 365.1 | A | 95, -20.01 | 4, -0.30 |
| 365.9 | A | 93, -19.47 | 5, -0.30 |
| 368.6 | A | 97, -20.36 | 1, -0.09 |
| 371.6 | A | 89, -18.65 | 3, -0.31* |
| 371.7 | A | 94, -19.72 | 4, -0.15* |
| 374.1 | A | 94, -20.06 | 2, -0.13 |
| 384.6 | A | 96, -20.96 | 2, -0.17 |
| 385.9 | A | 93, -20.37 | 5, -0.35 |
| 392.3 | A | 92, -20.62 | 6, -0.46 |
| 395.6 | A | 93, -21.02 | 5, -0.37 |
| 403.8 | A | 93, -21.34* | 6, -0.43 |
| 404.4 | A | 96, -22.25* | 2, -0.18 |
| 408.5 | A | 91, -21.52* | 7, -0.53 |
| 410.2 | A | 95, -21.95* | 3, -0.20 |
| 417.7 | A | 94, -22.42 | 3, -0.21 |
| 422.9 | A | 93, -22.56 | 5, -0.41 |
| 426.0 | A | 98, -23.88 | 1, -0.09 |
| 427.3 | A | 98, -23.89 | 1, -0.09 |
| 431.1 | A | 98, -24.13 | 2, -0.14 |
| 432.3 | A | 95, -23.31 | 4, -0.32 |
| 434.7 | A | 98, -24.47 | 1, -0.07 |
| 437.9 | A | 97, -24.11 | 2, -0.15 |
| 440.6 | A | 97, -24.34 | 2, -0.14 |
| 441.6 | A | 98, -24.73 | 1, -0.11 |
| 445.1 | A | 96, -24.40 | 3, -0.23 |
| 446.3 | A | 98, -24.85 | 1, -0.12 |
| 447.4 | A | 97, -24.66 | 2, -0.19 |
| 450.6 | A | 96, -24.80 | 3, -0.22 |
| 458.6 | A | 95, -25.00 | 3, -0.28 |
| 459.8 | A | 95, -24.73 | 4, -0.37 |
| 471.9 | A | 90, -24.45 | 9, -0.79 |
| 476.8 | A | 88, -23.93 | 11, -0.98 |
| 480.2 | A | 94, -25.62 | 5, -0.49 |
| 486.5 | A | 95, -26.47 | 4, -0.32 |
| 499.5 | A | 96, -27.50 | 3, -0.31 |
| 504.6 | A | 93, -26.70 | 4, -0.33 |
| 511.3 | A | 93, -27.07 | 5, -0.47 |
| 516.8 | A | 97, -28.71 | 2, -0.22 |
| 522.6 | A | 90, -27.01 | 9, -0.90 |
| 525.7 | A | 97, -29.17 | 2, -0.23 |
| 528.8 | A | 88, -26.66 | 11, -1.11 |
| 529.9 | A | 94, -28.47 | 3, -0.27 |
| 533.5 | A | 96, -28.87 | 2, -0.22 |
| 541.1 | A | 95, -29.45 | 2, -0.16 |
| 544.9 | A | 96, -29.72 | 2, -0.22 |
| 556.4 | A | 88, -27.94 | 11, -1.16 |
| 564.1 | A | 96, -30.97 | 1, -0.09 |
| 569.0 | A | 98, -31.69 | 0, -0.04 |
| 571.4 | A | 100, -32.60 | 0, -0.01 |
| 583.3 | A | 98, -32.54 | 2, -0.22 |
| 595.0 | A | 94, -31.90 | 6, -0.66 |
| 609.9 | A | 95, -32.89 | 5, -0.56 |
| 613.0 | A | 95, -33.03 | 5, -0.58 |
| 633.7 | A | 96, -34.79 | 3, -0.31 |
| 643.9 | A | 95, -34.79 | 4, -0.52 |
| 665.0 | A | 97, -36.84 | 2, -0.25 |

For a small change of mass, or a mode that the element dominates, and unless the mode mixes with a near one of its own symmetry, a shift is close to ω[√(1 − s(1 − m/m′)) − 1], where m and m′ are the two masses and s is the element's share of the kinetic energy. That is exact for a diatomic molecule, and for any mode to first order in the change of mass. For the mode at 665 cm⁻¹ (A) with ¹⁸O that is 665.0 × [√(1 − 0.970 × 0.1111) − 1] = -36.87 cm⁻¹, against -36.84 from the whole matrix. The shifts are harmonic, and leave out the change of volume and the disorder of a mixture of isotopes.

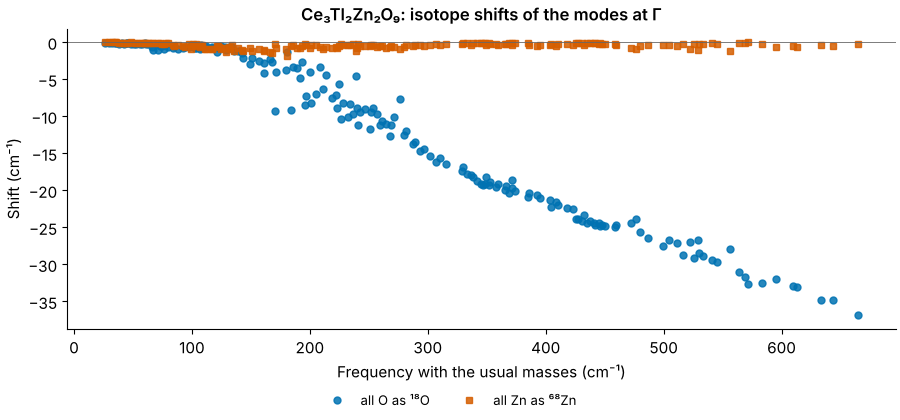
How far each real mode at Γ of polymorph S1 of Ce3Tl2Zn2O9 moves when all atoms of one element are given another isotope's mass.
